# The search for the structures of Sr6Ti3Ge2RuO18 (part 1 of 2)

The nominal charges in Sr6Ti3Ge2RuO18 are Sr +2, Ti +4, Ge +4, Ru +4 and O -2. A search relaxed 28452 starts, in cells of up to 60 atoms, and found 2457 distinct states, numbered from the lowest. These energies come from a learned interatomic potential, not from DFT, and are for static structures at zero pressure. They are in meV per atom above the lowest state. A structure is given by its space group, its conventional cell in Å and degrees, and one atom of each site, with its Wyckoff position and fractional coordinates. Wave vectors and meshes refer to the primitive cell that was calculated, which isn't always the one printed. An atom's neighbours are those within 1.2 times the distance of its nearest, with each distance scaled by the two atoms' covalent radii, and any within the sum of those radii.

## The course of the search

Of the states, 68 lie within 5 meV/atom of the lowest, 424 within 10, 1332 within 25, 1334 within 50 and 1577 within 100. After the first search, 3 more lineages each began from starts of their own, and then all were merged. Before the merger the first search ended at +0.7 meV/atom, and the others at 0.0, 0.0 and 0.0. Of the single starts from known types or random cells, 2 relaxed straight to the lowest state, or were merged with one that did; a search can also get there by changing other states. Within 50 meV/atom of it, starts reached 1285 states, 739 of them only once and 170 twice. By the Chao1 estimate about 1595 more in that range were missed.

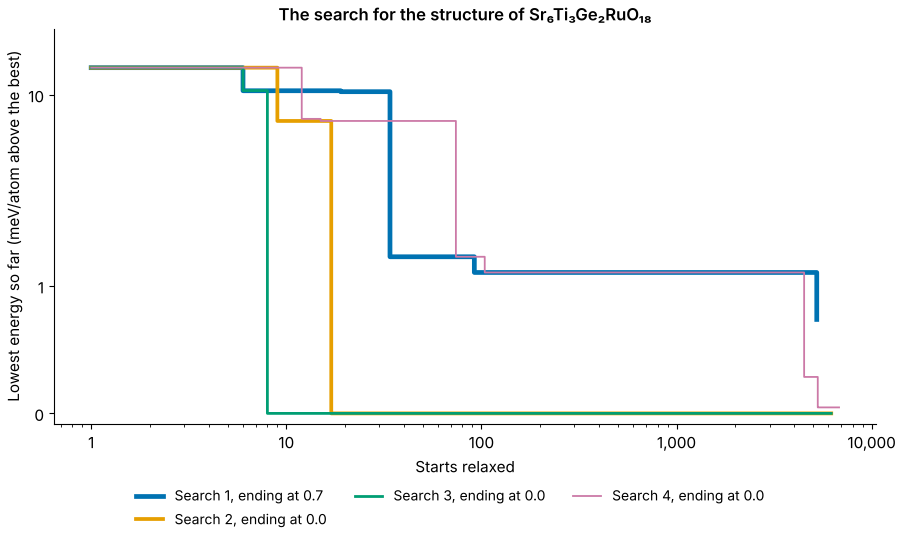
The lowest energy against the number of starts in 4 independent searches, which ended at 0.7, 0.0, 0.0 and 0.0 meV/atom above the lowest state. The first search's last step came from reordering its atoms. They were then merged, and 3,960 more starts, not shown, found nothing lower. The energy axis is linear up to 1 meV/atom and logarithmic above.

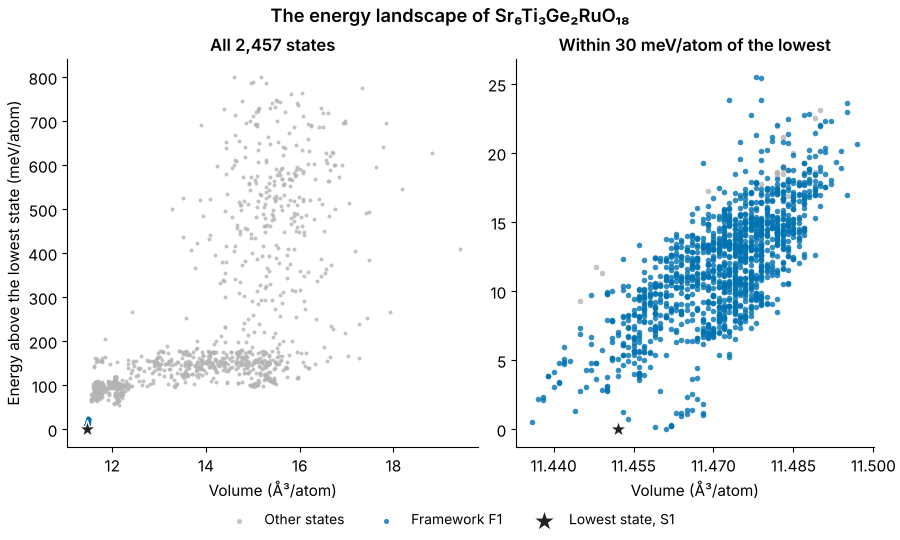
The energy and volume of the 2,457 states that the search relaxed fully, of which 1,334 lie within 30 meV/atom of the lowest. The lowest, S1, has space group P-3m1 and 11.45 Å³/atom. Only the lower starts were followed to the end, so high states are under-counted. A framework's colour marks any state that loosely matches its geometry, in a cell of any size.

## The low-lying structures

S1, with 30 atoms in the cell that was calculated:
P-3m1; a 5.447, b 5.447, c 13.372, α 90.0, β 90.0, γ 120.0
Sr 2d 0.667 0.333 0.582
Sr 2c 0.000 0.000 0.747
Sr 2d 0.333 0.667 0.915
Ti 2d 0.667 0.333 0.830
Ti 1b 0.000 0.000 0.500
Ge 2d 0.667 0.333 0.335
Ru 1a 0.000 0.000 0.000
O 6i 0.006 0.503 0.746
O 6i 0.337 0.168 0.914
O 6i 0.338 0.169 0.416
Sr has 12 O at 2.71–2.76 Å; Ti has 6 O at 1.93–1.95 Å; Ge has 6 O at 1.89 Å; Ru has 6 O at 1.96 Å.
Volume 11.45 Å³/atom. Energy 0.0 meV/atom.
By those neighbours, the Sr polyhedra share corners and faces with one another and form a three-dimensional network; no two Ti share an anion; no two Ge share an anion; no two Ru share an anion. All the bonds between cations and anions together form a three-dimensional network.

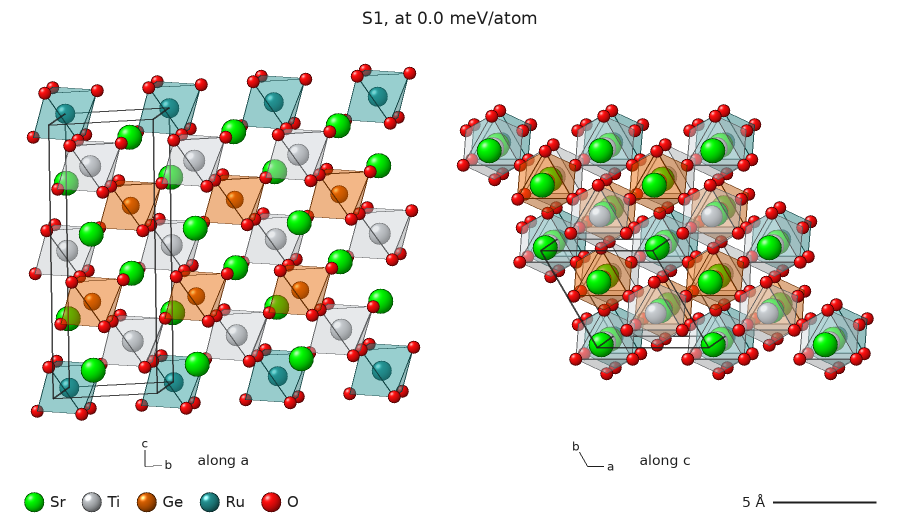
S1, at 0.0 meV/atom, seen along a (left) and along c (right), with its conventional cell outlined. Polyhedra are drawn round Ti, Ge and Ru, and the bonds of Sr are left out.

S2, with 60 atoms in the cell that was calculated:
P1; a 5.447, b 9.438, c 14.443, α 96.2, β 100.9, γ 106.8
Sr 0.875 0.376 0.042
Sr 0.628 0.128 0.795
Sr 0.043 0.877 0.878
Sr 0.124 0.625 0.289
Sr 0.539 0.374 0.372
Sr 0.291 0.125 0.125
Sr 0.707 0.876 0.207
Sr 0.791 0.625 0.627
Sr 0.211 0.377 0.712
Sr 0.955 0.125 0.455
Sr 0.375 0.875 0.540
Sr 0.460 0.626 0.960
Ti 0.083 0.751 0.084
Ti 0.420 0.749 0.754
Ti 0.916 0.250 0.248
Ti 0.251 0.252 0.919
Ti 0.577 0.250 0.584
Ti 0.754 0.753 0.413
Ge 0.499 0.501 0.166
Ge 0.667 0.001 0.001
Ge 0.334 0.001 0.332
Ge 0.836 0.501 0.835
Ru 0.165 0.501 0.500
Ru 0.999 0.000 0.667
O 0.208 0.378 0.205
O 0.462 0.621 0.459
O 0.699 0.375 0.207
O 0.962 0.633 0.455
O 0.379 0.380 0.044
O 0.617 0.622 0.288
O 0.376 0.879 0.041
O 0.790 0.623 0.127
O 0.868 0.876 0.042
O 0.297 0.625 0.125
O 0.544 0.880 0.879
O 0.787 0.122 0.123
O 0.689 0.879 0.708
O 0.958 0.124 0.962
O 0.190 0.870 0.712
O 0.467 0.127 0.960
O 0.039 0.372 0.371
O 0.127 0.129 0.796
O 0.038 0.881 0.370
O 0.313 0.120 0.628
O 0.527 0.874 0.373
O 0.812 0.133 0.623
O 0.210 0.877 0.209
O 0.457 0.121 0.455
O 0.545 0.381 0.875
O 0.624 0.121 0.292
O 0.035 0.377 0.877
O 0.135 0.125 0.290
O 0.718 0.380 0.712
O 0.956 0.625 0.958
O 0.865 0.381 0.538
O 0.128 0.621 0.797
O 0.366 0.368 0.545
O 0.638 0.628 0.793
O 0.870 0.875 0.538
O 0.288 0.626 0.629
Sr has 12 O at 2.65–2.88 Å; Ti has 6 O at 1.87–1.99 Å; Ge has 6 O at 1.88–1.90 Å; Ru has 6 O at 1.92–1.98 Å.
Volume 11.46 Å³/atom. Energy 0.0 meV/atom.
By those neighbours, the Sr polyhedra share corners and faces with one another and form a three-dimensional network; no two Ti share an anion; no two Ge share an anion; no two Ru share an anion. All the bonds between cations and anions together form a three-dimensional network.

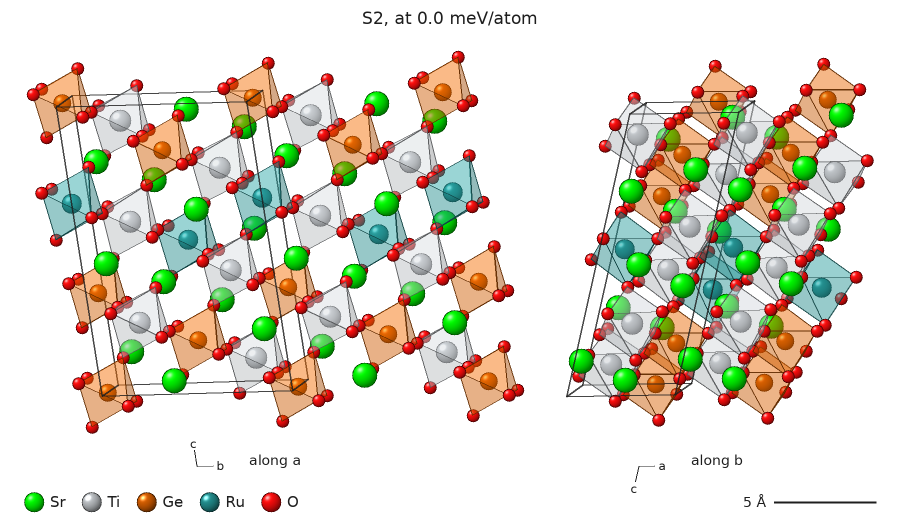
S2, at 0.0 meV/atom, seen along a (left) and along b (right), with its conventional cell outlined. Polyhedra are drawn round Ti, Ge and Ru, and the bonds of Sr are left out.

S3, with 60 atoms in the cell that was calculated:
Pmn21; a 7.725, b 16.351, c 5.444, α 90.0, β 90.0, γ 90.0
Sr 4b 0.250 0.415 0.997
Sr 4b 0.251 0.248 0.497
Sr 4b 0.749 0.082 0.999
Ti 2a 0.500 0.413 0.500
Ti 2a 0.000 0.247 0.995
Ti 2a 0.000 0.917 0.999
Ge 2a 0.500 0.248 0.999
Ge 2a 0.000 0.082 0.498
Ru 2a 0.000 0.416 0.496
O 4b 0.746 0.247 0.999
O 4b 0.746 0.415 0.494
O 2a 0.500 0.330 0.241
O 2a 0.500 0.499 0.241
O 2a 0.500 0.330 0.753
O 2a 0.500 0.167 0.752
O 4b 0.246 0.083 0.499
O 2a 0.000 0.164 0.744
O 2a 0.000 0.331 0.754
O 2a 0.000 0.164 0.254
O 2a 0.500 0.499 0.739
O 2a 0.500 0.167 0.246
O 2a 0.000 0.331 0.248
O 2a 0.000 0.001 0.745
O 2a 0.000 0.001 0.253
Sr has 12 O at 2.70–2.79 Å; Ti has 6 O at 1.90–1.99 Å; Ge has 6 O at 1.88–1.90 Å; Ru has 6 O at 1.92–1.98 Å.
Volume 11.46 Å³/atom. Energy +0.1 meV/atom.
By those neighbours, the Sr polyhedra share corners and faces with one another and form a three-dimensional network; no two Ti share an anion; no two Ge share an anion; no two Ru share an anion. All the bonds between cations and anions together form a three-dimensional network.

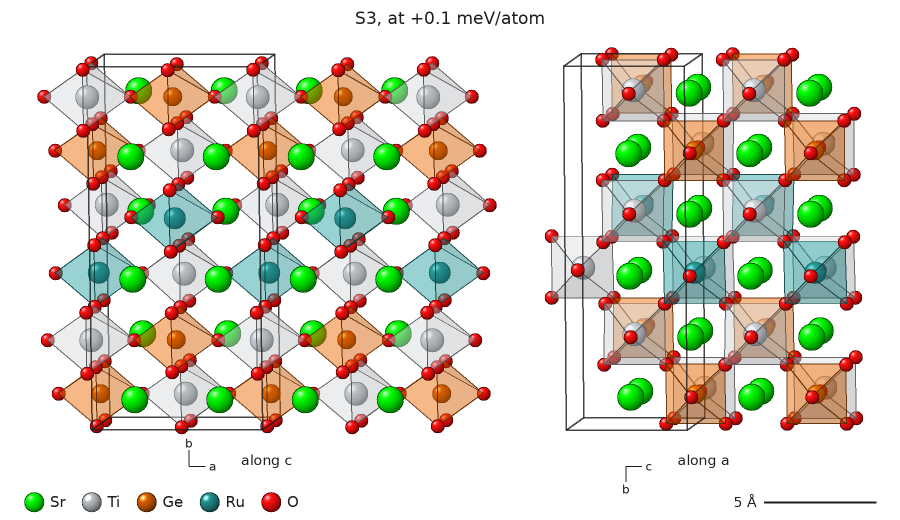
S3, at +0.1 meV/atom, seen along c (left) and along a (right), with its conventional cell outlined. Polyhedra are drawn round Ti, Ge and Ru, and the bonds of Sr are left out.

S4, with 60 atoms in the cell that was calculated:
P21; a 9.452, b 5.447, c 13.356, α 90.0, β 90.1, γ 90.0
Sr 2a 0.918 0.500 0.917
Sr 2a 0.584 0.499 0.083
Sr 2a 0.082 0.998 0.584
Sr 2a 0.585 0.498 0.584
Sr 2a 0.752 0.999 0.248
Sr 2a 0.248 0.498 0.249
Ti 2a 0.918 0.499 0.166
Ti 2a 0.586 0.495 0.836
Ti 2a 0.754 0.002 0.502
Ge 2a 0.917 0.499 0.668
Ge 2a 0.751 0.998 0.000
Ru 2a 0.583 0.498 0.333
O 2a 0.921 0.995 0.415
O 2a 0.834 0.754 0.081
O 2a 0.164 0.241 0.415
O 2a 0.754 0.499 0.247
O 2a 0.331 0.244 0.584
O 2a 0.002 0.753 0.250
O 2a 0.753 0.501 0.749
O 2a 0.332 0.255 0.082
O 2a 0.998 0.745 0.749
O 2a 0.088 0.500 0.083
O 2a 0.670 0.241 0.418
O 2a 0.331 0.748 0.081
O 2a 0.587 0.994 0.582
O 2a 0.498 0.756 0.248
O 2a 0.836 0.251 0.586
O 2a 0.586 0.002 0.081
O 2a 0.500 0.750 0.751
O 2a 0.834 0.245 0.081
Sr has 12 O at 2.69–2.77 Å; Ti has 6 O at 1.89–1.99 Å; Ge has 6 O at 1.88–1.90 Å; Ru has 6 O at 1.91–1.98 Å.
Volume 11.46 Å³/atom. Energy +0.3 meV/atom.
By those neighbours, the Sr polyhedra share corners and faces with one another and form a three-dimensional network; no two Ti share an anion; no two Ge share an anion; no two Ru share an anion. All the bonds between cations and anions together form a three-dimensional network.

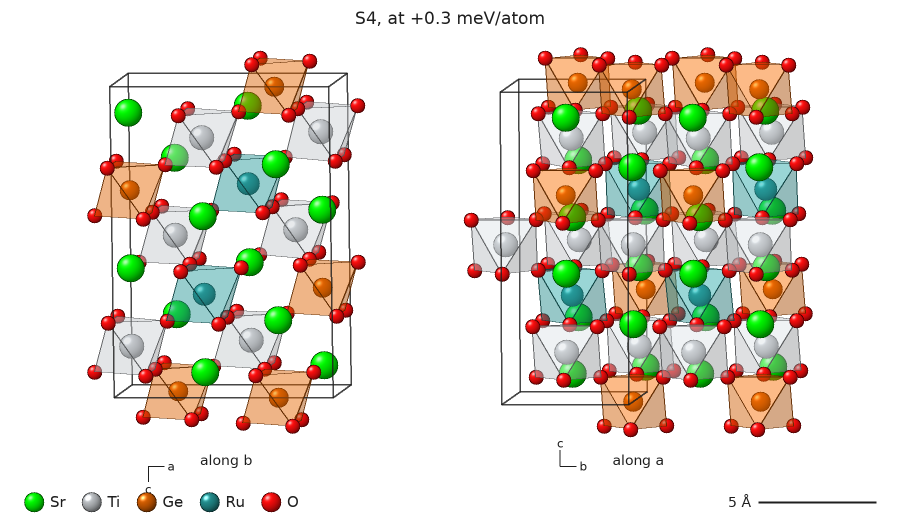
S4, at +0.3 meV/atom, seen along b (left) and along a (right), with its conventional cell outlined. Polyhedra are drawn round Ti, Ge and Ru, and the bonds of Sr are left out.

S5, with 60 atoms in the cell that was calculated:
C2; a 28.325, b 5.448, c 9.453, α 90.0, β 109.4, γ 90.0
Sr 4c 0.458 0.835 0.790
Sr 4c 0.124 0.833 0.127
Sr 4c 0.208 0.834 0.540
Sr 4c 0.292 0.833 0.957
Sr 4c 0.459 0.334 0.293
Sr 4c 0.124 0.334 0.622
Ti 4c 0.082 0.330 0.917
Ti 4c 0.251 0.337 0.747
Ti 4c 0.083 0.835 0.415
Ge 4c 0.334 0.835 0.667
Ge 2a 0.000 0.832 0.000
Ge 2b 0.000 0.335 0.500
Ru 4c 0.167 0.833 0.833
O 4c 0.041 0.835 0.204
O 4c 0.041 0.590 0.959
O 4c 0.041 0.082 0.959
O 4c 0.125 0.336 0.129
O 4c 0.124 0.091 0.877
O 4c 0.125 0.586 0.875
O 4c 0.208 0.331 0.536
O 4c 0.209 0.576 0.789
O 4c 0.208 0.079 0.789
O 4c 0.292 0.077 0.706
O 4c 0.293 0.586 0.707
O 4c 0.375 0.589 0.627
O 4c 0.375 0.080 0.627
O 4c 0.041 0.337 0.704
O 4c 0.040 0.090 0.457
O 4c 0.041 0.582 0.457
O 4c 0.123 0.835 0.620
O 4c 0.209 0.829 0.046
Sr has 12 O at 2.69–2.77 Å; Ti has 6 O at 1.89–1.99 Å; Ge has 6 O at 1.88–1.90 Å; Ru has 6 O at 1.92–1.98 Å.
Volume 11.46 Å³/atom. Energy +0.3 meV/atom.
By those neighbours, the Sr polyhedra share corners and faces with one another and form a three-dimensional network; no two Ti share an anion; no two Ge share an anion; no two Ru share an anion. All the bonds between cations and anions together form a three-dimensional network.

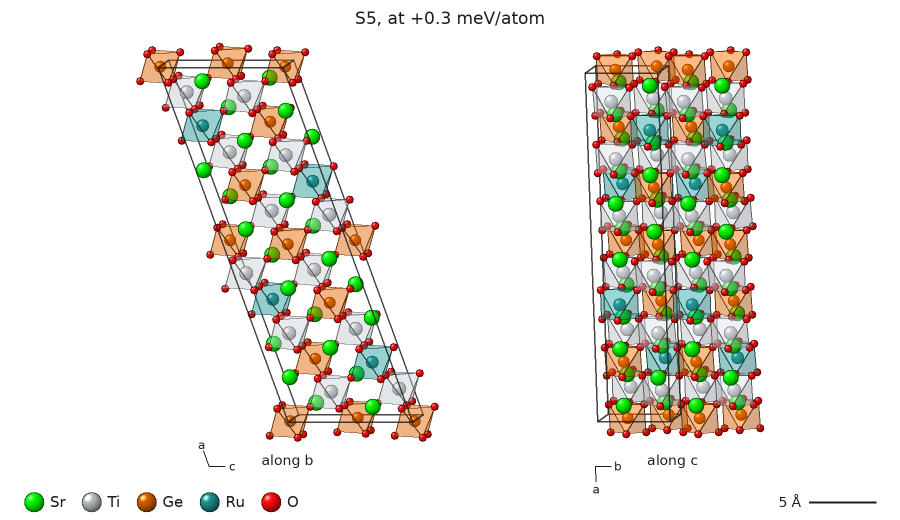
S5, at +0.3 meV/atom, seen along b (left) and along c (right), with its conventional cell outlined. Polyhedra are drawn round Ti, Ge and Ru, and the bonds of Sr are left out.

S6, with 60 atoms in the cell that was calculated:
C2; a 18.089, b 5.448, c 15.438, α 90.0, β 115.3, γ 90.0
Sr 4c 0.001 0.834 0.126
Sr 4c 0.001 0.834 0.377
Sr 4c 0.334 0.835 0.790
Sr 4c 0.835 0.335 0.042
Sr 4c 0.166 0.334 0.706
Sr 4c 0.833 0.334 0.541
Ti 4c 0.003 0.331 0.252
Ti 4c 0.336 0.339 0.917
Ti 4c 0.833 0.834 0.418
Ge 2a 0.000 0.337 0.000
Ge 2b 0.000 0.335 0.500
Ge 4c 0.333 0.333 0.666
Ru 4c 0.833 0.834 0.167
O 4c 0.418 0.080 0.959
O 4c 0.581 0.589 0.042
O 4c 0.000 0.337 0.123
O 4c 0.000 0.337 0.378
O 4c 0.749 0.080 0.126
O 4c 0.918 0.587 0.209
O 4c 0.334 0.332 0.788
O 4c 0.834 0.831 0.040
O 4c 0.749 0.576 0.125
O 4c 0.918 0.092 0.209
O 4c 0.085 0.082 0.293
O 4c 0.167 0.834 0.705
O 4c 0.085 0.589 0.293
O 4c 0.918 0.581 0.459
O 4c 0.082 0.090 0.540
O 4c 0.251 0.579 0.624
O 4c 0.834 0.834 0.544
O 4c 0.251 0.087 0.624
Sr has 12 O at 2.70–2.77 Å; Ti has 6 O at 1.89–1.98 Å; Ge has 6 O at 1.88–1.90 Å; Ru has 6 O at 1.92–1.98 Å.
Volume 11.46 Å³/atom. Energy +0.3 meV/atom.
By those neighbours, the Sr polyhedra share corners and faces with one another and form a three-dimensional network; no two Ti share an anion; no two Ge share an anion; no two Ru share an anion. All the bonds between cations and anions together form a three-dimensional network.

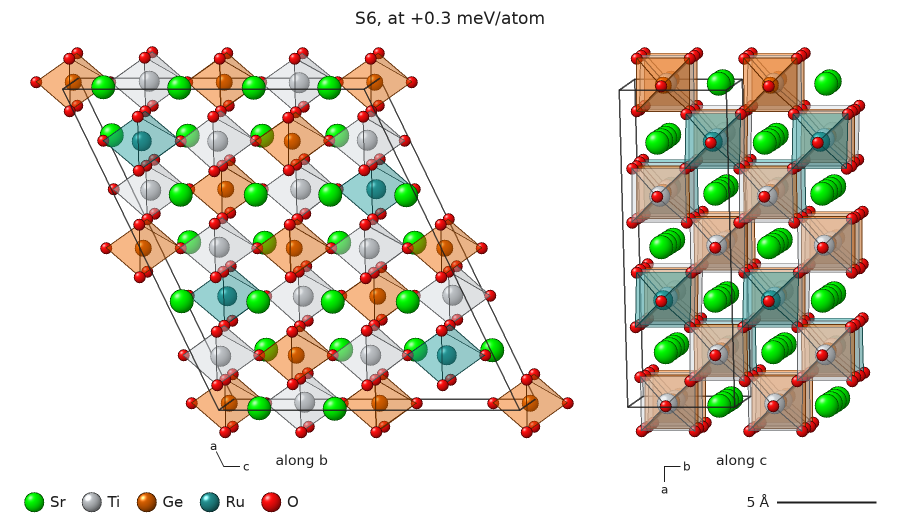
S6, at +0.3 meV/atom, seen along b (left) and along c (right), with its conventional cell outlined. Polyhedra are drawn round Ti, Ge and Ru, and the bonds of Sr are left out.

S7, with 60 atoms in the cell that was calculated:
P4; a 5.435, b 5.435, c 23.232, α 90.0, β 90.0, γ 90.0
Sr 2c 0.000 0.500 0.581
Sr 2c 0.000 0.500 0.746
Sr 2c 0.000 0.500 0.913
Sr 2c 0.500 0.000 0.088
Sr 2c 0.500 0.000 0.252
Sr 2c 0.500 0.000 0.417
Ti 1a 0.000 0.000 0.663
Ti 1a 0.000 0.000 0.831
Ti 1b 0.500 0.500 0.830
Ti 1b 0.500 0.500 0.169
Ti 1b 0.500 0.500 0.499
Ti 1a 0.000 0.000 0.334
Ge 1b 0.500 0.500 0.664
Ge 1b 0.500 0.500 0.334
Ge 1a 0.000 0.000 0.170
Ge 1a 0.000 0.000 0.499
Ru 1a 0.000 0.000 0.001
Ru 1b 0.500 0.500 0.000
O 1a 0.000 0.000 0.580
O 4d 0.744 0.749 0.664
O 1a 0.000 0.000 0.747
O 4d 0.769 0.731 0.830
O 1a 0.000 0.000 0.915
O 4d 0.245 0.247 0.499
O 4d 0.203 0.704 0.000
O 1b 0.500 0.500 0.583
O 1b 0.500 0.500 0.745
O 1b 0.500 0.500 0.914
O 1b 0.500 0.500 0.087
O 4d 0.242 0.249 0.170
O 1b 0.500 0.500 0.253
O 4d 0.254 0.253 0.334
O 1b 0.500 0.500 0.415
O 1a 0.000 0.000 0.088
O 1a 0.000 0.000 0.251
O 1a 0.000 0.000 0.418
Sr has 12 O at 2.56–3.06 Å; Ti has 6 O at 1.92–1.97 Å; Ge has 6 O at 1.88–1.90 Å; Ru has 6 O at 1.95–2.03 Å.
Volume 11.44 Å³/atom. Energy +0.6 meV/atom.
By those neighbours, the Sr polyhedra share corners and faces with one another and form a three-dimensional network; the Ti polyhedra share corners with one another and form isolated groups and sheets; no two Ge share an anion; the Ru polyhedra share corners with one another and form sheets. All the bonds between cations and anions together form a three-dimensional network.

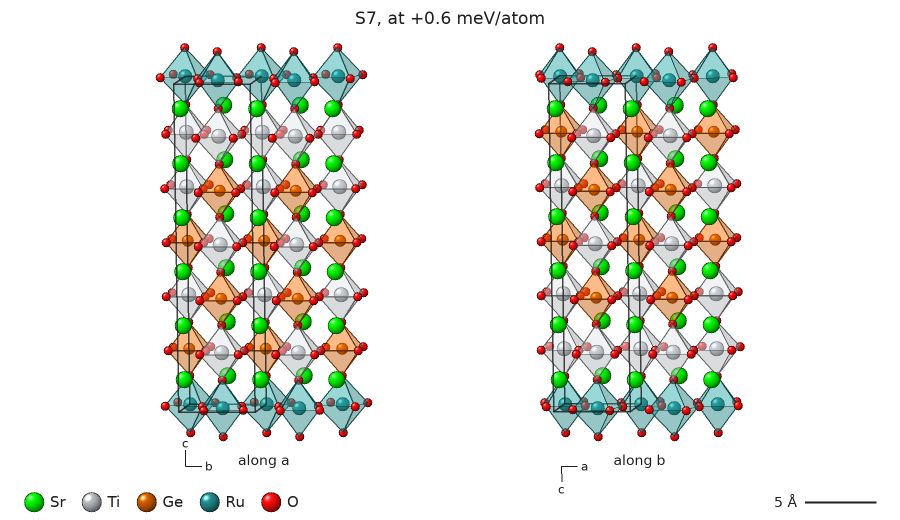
S7, at +0.6 meV/atom, seen along a (left) and along b (right), with its conventional cell outlined. Polyhedra are drawn round Ti, Ge and Ru, and the bonds of Sr are left out.

S8, with 30 atoms in the cell that was calculated:
C2/m; a 7.679, b 23.205, c 5.441, α 90.0, β 134.9, γ 90.0
Sr 4g 0.500 0.914 0.000
Sr 4g 0.000 0.750 0.000
Sr 4g 0.000 0.914 0.000
Ti 2d 0.500 0.000 0.500
Ti 4h 0.000 0.832 0.500
Ge 4h 0.000 0.667 0.500
Ru 2c 0.000 0.000 0.500
O 4h 0.500 0.914 0.500
O 4i 0.220 0.000 0.442
O 4i 0.716 0.000 0.990
O 8j 0.757 0.667 0.507
O 8j 0.249 0.668 0.991
O 4h 0.000 0.749 0.500
O 4h 0.000 0.915 0.500
Sr has 12 O at 2.62–2.93 Å; Ti has 6 O at 1.90–1.98 Å; Ge has 6 O at 1.89 Å; Ru has 6 O at 1.93–1.98 Å.
Volume 11.45 Å³/atom. Energy +0.7 meV/atom.
By those neighbours, the Sr polyhedra share corners and faces with one another and form a three-dimensional network; no two Ti share an anion; no two Ge share an anion; no two Ru share an anion. All the bonds between cations and anions together form a three-dimensional network.

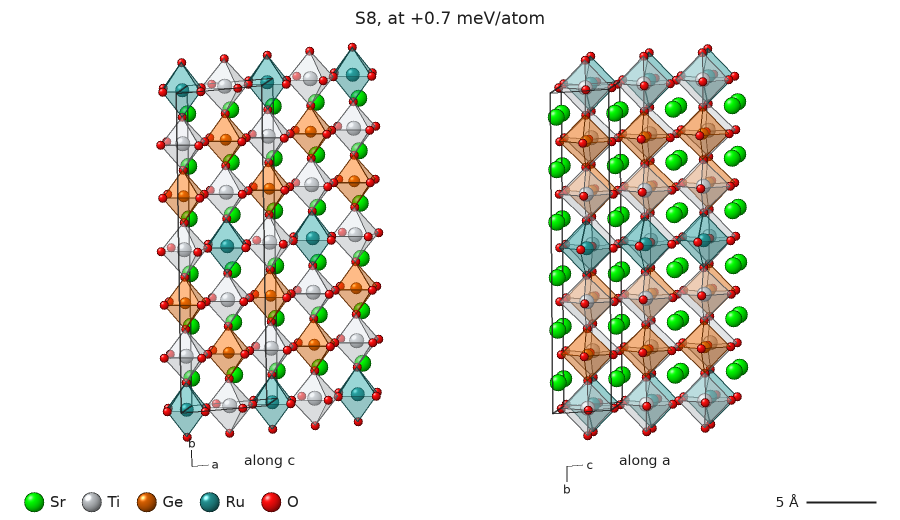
S8, at +0.7 meV/atom, seen along c (left) and along a (right), with its conventional cell outlined. Polyhedra are drawn round Ti, Ge and Ru, and the bonds of Sr are left out.

S9, with 60 atoms in the cell that was calculated:
P1; a 5.445, b 9.456, c 13.359, α 89.8, β 90.0, γ 90.0
Sr 0.500 0.829 0.413
Sr 0.000 0.997 0.246
Sr 0.499 0.165 0.080
Sr 0.500 0.834 0.916
Sr 0.000 0.002 0.751
Sr 0.500 0.170 0.584
Sr 0.001 0.336 0.416
Sr 0.500 0.502 0.248
Sr 0.998 0.667 0.082
Sr 0.999 0.332 0.915
Sr 0.501 0.498 0.748
Sr 0.000 0.663 0.581
Ti 0.499 0.831 0.164
Ti 0.499 0.168 0.833
Ti 0.994 0.000 0.498
Ti 0.003 0.335 0.163
Ti 0.005 0.663 0.834
Ti 0.500 0.499 0.498
Ge 0.998 0.999 0.998
Ge 0.502 0.499 0.998
Ge 0.000 0.333 0.666
Ge 0.000 0.666 0.331
Ru 0.499 0.833 0.666
Ru 0.500 0.166 0.331
O 0.730 0.255 0.242
O 0.498 0.995 0.246
O 0.225 0.246 0.251
O 0.756 0.915 0.081
O 0.498 0.662 0.080
O 0.247 0.917 0.078
O 0.748 0.081 0.918
O 0.498 0.336 0.917
O 0.758 0.251 0.749
O 0.257 0.743 0.756
O 0.498 0.004 0.751
O 0.761 0.754 0.744
O 0.741 0.923 0.575
O 0.500 0.663 0.580
O 0.237 0.911 0.587
O 0.273 0.077 0.421
O 0.501 0.336 0.417
O 0.777 0.088 0.410
O 0.242 0.747 0.247
O 0.998 0.502 0.249
O 0.750 0.745 0.250
O 0.264 0.413 0.084
O 0.996 0.163 0.080
O 0.756 0.422 0.076
O 0.732 0.585 0.913
O 0.995 0.836 0.917
O 0.240 0.577 0.922
O 0.250 0.254 0.747
O 0.998 0.497 0.748
O 0.239 0.084 0.916
O 0.242 0.416 0.582
O 0.005 0.169 0.584
O 0.752 0.414 0.585
O 0.760 0.583 0.414
O 0.005 0.830 0.412
O 0.250 0.585 0.412
Sr has 12 O at 2.65–2.88 Å; Ti has 6 O at 1.87–1.98 Å; Ge has 6 O at 1.88–1.91 Å; Ru has 6 O at 1.92–1.98 Å.
Volume 11.46 Å³/atom. Energy +1.0 meV/atom.
By those neighbours, the Sr polyhedra share corners and faces with one another and form a three-dimensional network; no two Ti share an anion; no two Ge share an anion; no two Ru share an anion. All the bonds between cations and anions together form a three-dimensional network.

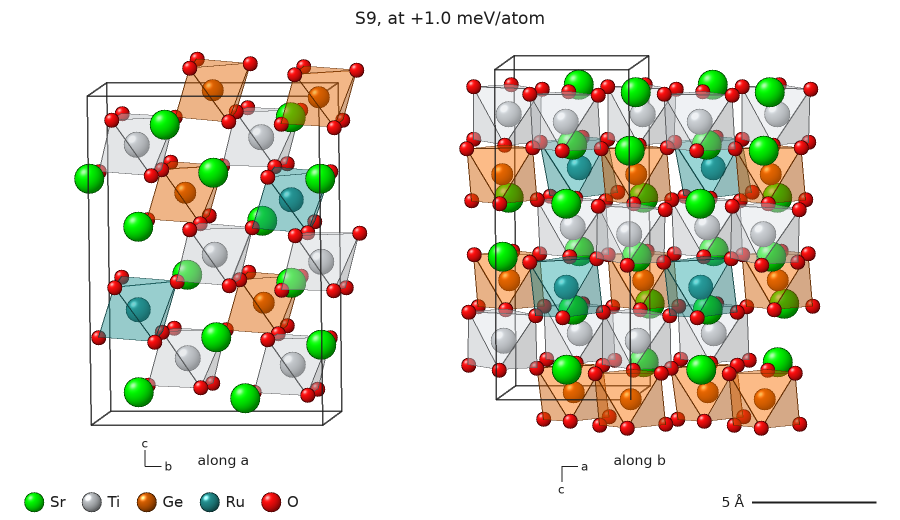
S9, at +1.0 meV/atom, seen along a (left) and along b (right), with its conventional cell outlined. Polyhedra are drawn round Ti, Ge and Ru, and the bonds of Sr are left out.

S10, with 60 atoms in the cell that was calculated:
P2; a 9.451, b 5.449, c 13.361, α 90.0, β 90.1, γ 90.0
Sr 2e 0.830 0.496 0.085
Sr 2e 0.998 0.997 0.252
Sr 2e 0.668 0.998 0.416
Sr 2e 0.834 0.497 0.582
Sr 2e 0.664 0.996 0.917
Sr 2e 0.502 0.496 0.250
Ti 2e 0.832 0.497 0.334
Ti 2e 0.664 0.992 0.664
Ti 1a 0.000 0.002 0.000
Ti 1c 0.500 0.496 0.000
Ge 2e 0.666 0.996 0.167
Ge 1b 0.000 0.998 0.500
Ge 1d 0.500 0.495 0.500
Ru 2e 0.833 0.497 0.833
O 2e 0.083 0.238 0.083
O 2e 0.083 0.741 0.083
O 2e 0.995 0.498 0.253
O 2e 0.748 0.242 0.249
O 2e 0.747 0.750 0.250
O 2e 0.163 0.001 0.418
O 2e 0.916 0.753 0.419
O 2e 0.917 0.245 0.419
O 2e 0.749 0.251 0.749
O 2e 0.748 0.756 0.748
O 2e 0.664 0.496 0.919
O 2e 0.830 0.991 0.086
O 2e 0.584 0.750 0.085
O 2e 0.584 0.241 0.086
O 2e 0.503 0.998 0.250
O 2e 0.663 0.498 0.418
O 2e 0.418 0.253 0.418
O 2e 0.418 0.744 0.419
Sr has 12 O at 2.70–2.78 Å; Ti has 6 O at 1.87–1.98 Å; Ge has 6 O at 1.88–1.90 Å; Ru has 6 O at 1.91–1.98 Å.
Volume 11.47 Å³/atom. Energy +1.1 meV/atom.
By those neighbours, the Sr polyhedra share corners and faces with one another and form a three-dimensional network; no two Ti share an anion; no two Ge share an anion; no two Ru share an anion. All the bonds between cations and anions together form a three-dimensional network.

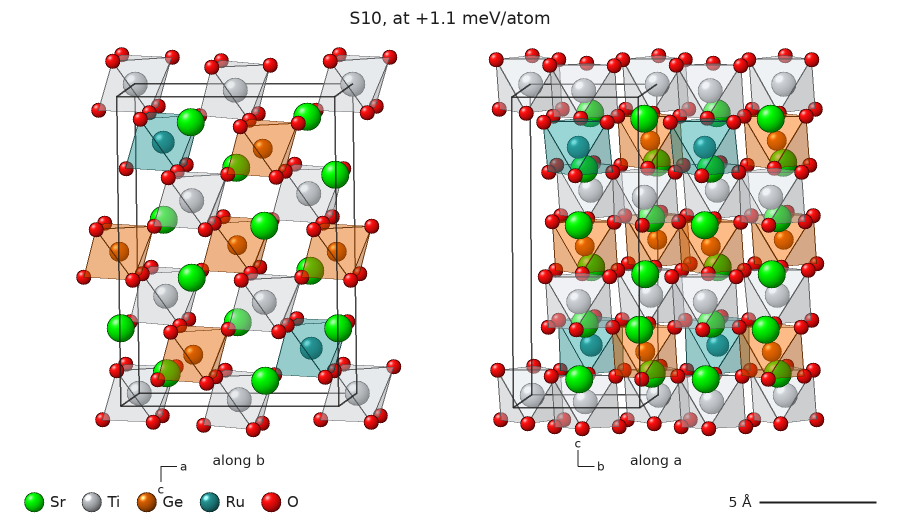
S10, at +1.1 meV/atom, seen along b (left) and along a (right), with its conventional cell outlined. Polyhedra are drawn round Ti, Ge and Ru, and the bonds of Sr are left out.

S11, with 60 atoms in the cell that was calculated:
Pm; a 5.444, b 7.733, c 16.339, α 90.0, β 90.0, γ 90.0
Sr 2c 0.994 0.253 0.334
Sr 2c 0.491 0.255 0.167
Sr 2c 0.993 0.748 0.665
Sr 2c 0.496 0.748 0.499
Sr 2c 0.990 0.745 0.999
Sr 2c 0.492 0.254 0.832
Ti 1a 0.497 0.000 0.000
Ti 1b 0.995 0.500 0.499
Ti 1b 0.992 0.500 0.166
Ti 1b 0.992 0.500 0.832
Ti 1a 0.489 0.000 0.663
Ti 1a 0.490 0.000 0.335
Ge 1a 0.993 0.000 0.499
Ge 1b 0.494 0.500 0.333
Ge 1b 0.489 0.500 0.999
Ge 1b 0.494 0.500 0.665
Ru 1a 0.992 0.000 0.167
Ru 1a 0.992 0.000 0.832
O 2c 0.996 0.753 0.499
O 2c 0.484 0.745 0.999
O 1a 0.229 0.000 0.414
O 1a 0.266 0.000 0.247
O 1a 0.716 0.000 0.088
O 1a 0.761 0.000 0.256
O 2c 0.497 0.254 0.334
O 1b 0.735 0.500 0.250
O 1b 0.738 0.500 0.080
O 1b 0.245 0.500 0.585
O 1a 0.750 0.000 0.922
O 1b 0.729 0.500 0.916
O 1a 0.253 0.000 0.576
O 1b 0.246 0.500 0.253
O 1b 0.253 0.500 0.416
O 2c 0.497 0.254 0.664
O 2c 0.992 0.255 0.832
O 1b 0.739 0.500 0.582
O 1b 0.747 0.500 0.414
O 1b 0.239 0.500 0.918
O 1b 0.247 0.500 0.082
O 2c 0.991 0.745 0.167
O 1a 0.219 0.000 0.077
O 1a 0.253 0.000 0.910
O 1a 0.731 0.000 0.752
O 1b 0.254 0.500 0.748
O 1a 0.237 0.000 0.742
O 1b 0.743 0.500 0.745
O 1a 0.739 0.000 0.422
O 1a 0.763 0.000 0.585
Sr has 12 O at 2.65–2.87 Å; Ti has 6 O at 1.87–1.98 Å; Ge has 6 O at 1.87–1.91 Å; Ru has 6 O at 1.91–1.98 Å.
Volume 11.46 Å³/atom. Energy +1.1 meV/atom.
By those neighbours, the Sr polyhedra share corners and faces with one another and form a three-dimensional network; no two Ti share an anion; no two Ge share an anion; no two Ru share an anion. All the bonds between cations and anions together form a three-dimensional network.

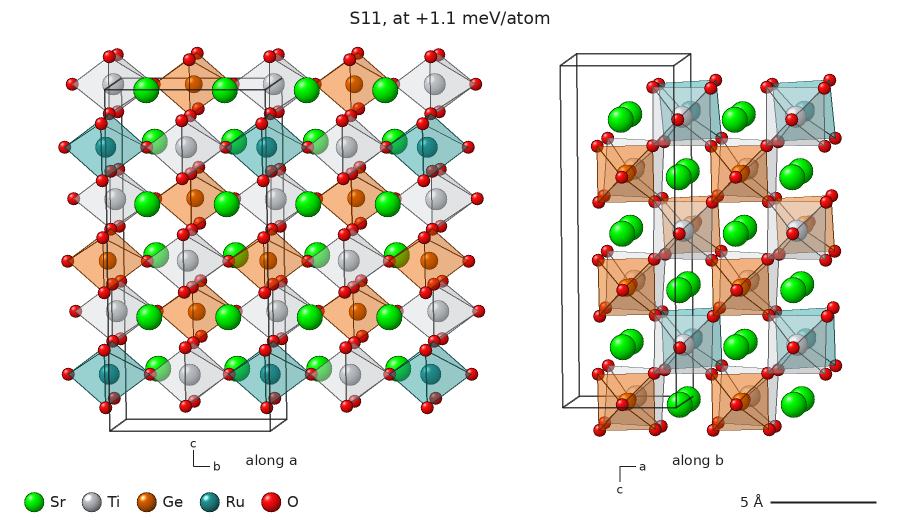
S11, at +1.1 meV/atom, seen along a (left) and along b (right), with its conventional cell outlined. Polyhedra are drawn round Ti, Ge and Ru, and the bonds of Sr are left out.

S12, with 60 atoms in the cell that was calculated:
Cm; a 17.251, b 7.709, c 10.910, α 90.0, β 108.5, γ 90.0
Sr 4b 0.834 0.749 0.915
Sr 4b 0.835 0.251 0.419
Sr 4b 0.667 0.250 0.585
Sr 4b 0.666 0.749 0.080
Sr 4b 0.999 0.252 0.249
Sr 4b 0.000 0.750 0.750
Ti 2a 0.000 0.000 0.998
Ti 2a 0.834 0.500 0.166
Ti 2a 0.834 0.500 0.668
Ti 2a 0.665 0.000 0.830
Ti 2a 0.666 0.000 0.334
Ti 2a 0.502 0.500 0.505
Ge 2a 0.500 0.000 0.000
Ge 2a 0.667 0.500 0.834
Ge 2a 0.833 0.000 0.667
Ge 2a 0.000 0.500 0.500
Ru 2a 0.666 0.500 0.333
Ru 2a 0.833 0.000 0.167
O 2a 0.918 0.500 0.836
O 4b 0.834 0.254 0.166
O 2a 0.752 0.500 0.504
O 2a 0.919 0.500 0.081
O 2a 0.582 0.000 0.419
O 2a 0.751 0.500 0.249
O 2a 0.585 0.500 0.914
O 4b 0.501 0.755 0.998
O 2a 0.749 0.500 0.996
O 4b 0.665 0.749 0.335
O 2a 0.919 0.500 0.337
O 2a 0.751 0.000 0.504
O 4b 0.667 0.747 0.832
O 2a 0.582 0.000 0.164
O 2a 0.752 0.000 0.749
O 2a 0.917 0.000 0.079
O 2a 0.582 0.000 0.917
O 2a 0.919 0.500 0.584
O 4b 0.833 0.754 0.667
O 2a 0.583 0.000 0.664
O 2a 0.749 0.000 0.000
O 2a 0.582 0.500 0.162
O 4b 0.000 0.746 0.502
O 2a 0.916 0.000 0.829
O 2a 0.581 0.500 0.419
O 2a 0.749 0.500 0.752
O 2a 0.914 0.000 0.584
O 2a 0.748 0.000 0.253
O 2a 0.916 0.000 0.333
O 2a 0.585 0.500 0.671
Sr has 12 O at 2.69–2.78 Å; Ti has 6 O at 1.88–1.99 Å; Ge has 6 O at 1.88–1.91 Å; Ru has 6 O at 1.92–1.98 Å.
Volume 11.46 Å³/atom. Energy +1.2 meV/atom.
By those neighbours, the Sr polyhedra share corners and faces with one another and form a three-dimensional network; no two Ti share an anion; no two Ge share an anion; no two Ru share an anion. All the bonds between cations and anions together form a three-dimensional network.

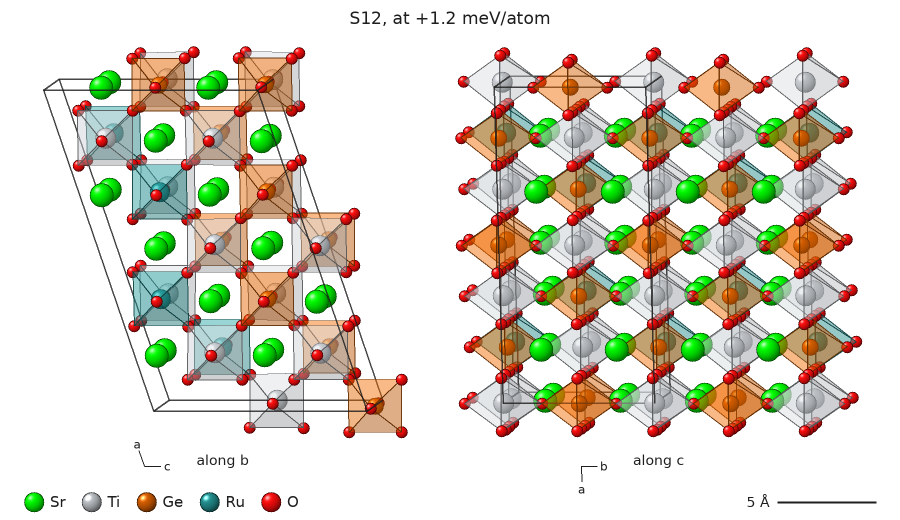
S12, at +1.2 meV/atom, seen along b (left) and along c (right), with its conventional cell outlined. Polyhedra are drawn round Ti, Ge and Ru, and the bonds of Sr are left out.

S13, with 60 atoms in the cell that was calculated:
P-1; a 9.433, b 9.446, c 9.454, α 99.5, β 99.8, γ 120.0
Sr 2i 0.959 0.293 0.877
Sr 2i 0.543 0.211 0.626
Sr 2i 0.625 0.625 0.874
Sr 2i 0.210 0.542 0.626
Sr 2i 0.126 0.127 0.374
Sr 2i 0.708 0.042 0.124
Ti 2i 0.084 0.416 0.248
Ti 2i 0.255 0.253 0.754
Ti 2i 0.414 0.083 0.247
Ge 2i 0.668 0.333 0.001
Ge 1h 0.500 0.500 0.500
Ge 1a 0.000 0.000 0.000
Ru 2i 0.833 0.166 0.500
O 2i 0.127 0.626 0.878
O 2i 0.295 0.962 0.372
O 2i 0.293 0.463 0.876
O 2i 0.212 0.543 0.121
O 2i 0.128 0.623 0.371
O 2i 0.042 0.210 0.626
O 2i 0.794 0.957 0.878
O 2i 0.961 0.293 0.372
O 2i 0.377 0.378 0.623
O 2i 0.960 0.797 0.879
O 2i 0.538 0.707 0.122
O 2i 0.878 0.876 0.122
O 2i 0.791 0.953 0.372
O 2i 0.538 0.704 0.623
O 2i 0.704 0.543 0.625
O 2i 0.455 0.789 0.877
O 2i 0.625 0.124 0.374
O 2i 0.375 0.872 0.121
Sr has 12 O at 2.69–2.77 Å; Ti has 6 O at 1.89–1.97 Å; Ge has 6 O at 1.88–1.90 Å; Ru has 6 O at 1.92–1.98 Å.
Volume 11.46 Å³/atom. Energy +1.2 meV/atom.
By those neighbours, the Sr polyhedra share corners and faces with one another and form a three-dimensional network; no two Ti share an anion; no two Ge share an anion; no two Ru share an anion. All the bonds between cations and anions together form a three-dimensional network.

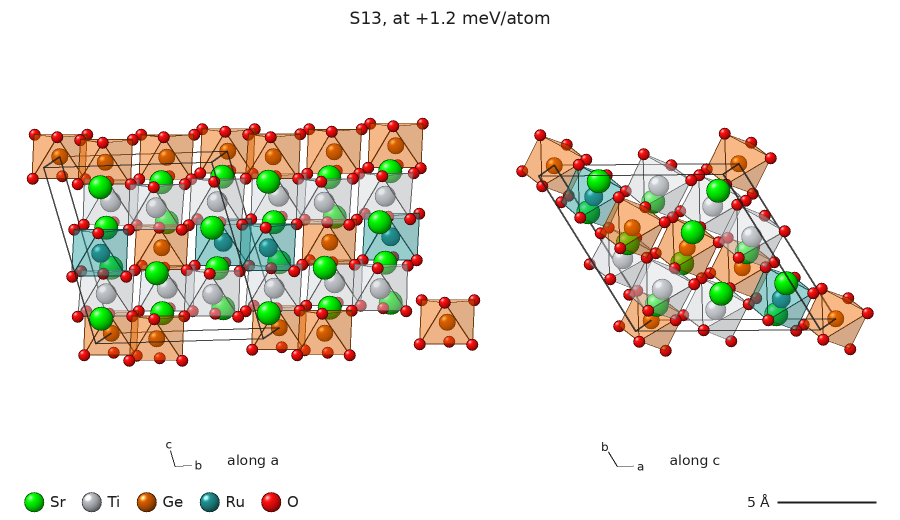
S13, at +1.2 meV/atom, seen along a (left) and along c (right), with its conventional cell outlined. Polyhedra are drawn round Ti, Ge and Ru, and the bonds of Sr are left out.

S14, with 60 atoms in the cell that was calculated:
Pmm2; a 7.726, b 16.349, c 5.447, α 90.0, β 90.0, γ 90.0
Sr 4i 0.748 0.665 0.997
Sr 2f 0.748 0.500 0.495
Sr 4i 0.254 0.168 0.499
Sr 2e 0.255 0.000 0.001
Ti 2g 0.000 0.664 0.501
Ti 1d 0.500 0.500 0.996
Ti 2h 0.500 0.833 0.999
Ti 1a 0.000 0.000 0.494
Ge 1b 0.000 0.500 0.998
Ge 2h 0.500 0.334 0.496
Ge 1c 0.500 0.000 0.501
Ru 2g 0.000 0.832 0.998
O 2f 0.247 0.500 0.994
O 4i 0.255 0.665 0.494
O 2g 0.000 0.581 0.240
O 2g 0.000 0.748 0.244
O 2g 0.000 0.581 0.750
O 2h 0.500 0.416 0.742
O 2h 0.500 0.416 0.248
O 2g 0.000 0.748 0.739
O 2h 0.500 0.748 0.741
O 2h 0.500 0.748 0.252
O 2e 0.745 0.000 0.506
O 4i 0.745 0.167 0.999
O 2h 0.500 0.082 0.748
O 2h 0.500 0.082 0.257
O 2g 0.000 0.917 0.258
O 2g 0.000 0.917 0.755
Sr has 12 O at 2.69–2.77 Å; Ti has 6 O at 1.87–1.98 Å; Ge has 6 O at 1.87–1.90 Å; Ru has 6 O at 1.91–1.98 Å.
Volume 11.47 Å³/atom. Energy +1.2 meV/atom.
By those neighbours, the Sr polyhedra share corners and faces with one another and form a three-dimensional network; no two Ti share an anion; no two Ge share an anion; no two Ru share an anion. All the bonds between cations and anions together form a three-dimensional network.

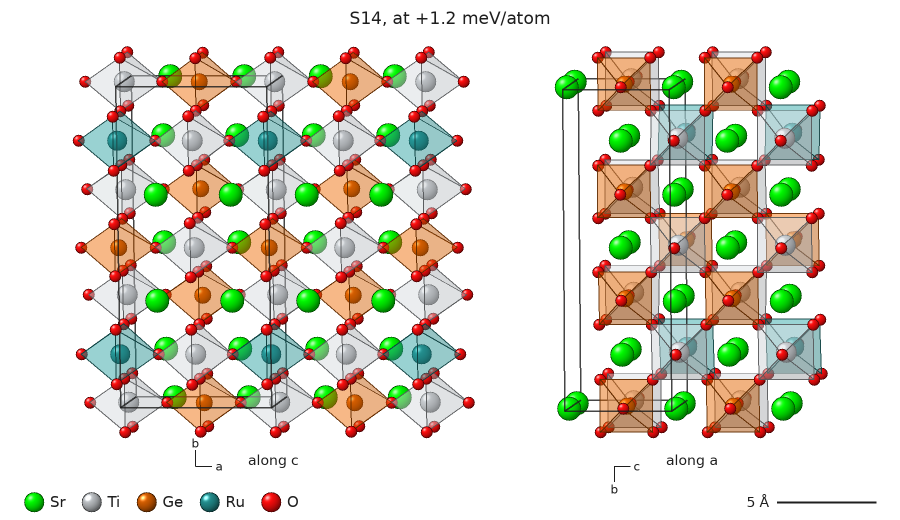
S14, at +1.2 meV/atom, seen along c (left) and along a (right), with its conventional cell outlined. Polyhedra are drawn round Ti, Ge and Ru, and the bonds of Sr are left out.

S15, with 60 atoms in the cell that was calculated:
Pmmm; a 5.446, b 10.900, c 11.576, α 90.0, β 90.0, γ 90.0
Sr 4u 0.000 0.248 0.665
Sr 2m 0.000 0.755 0.000
Sr 2s 0.500 0.000 0.665
Sr 1f 0.500 0.500 0.000
Sr 2t 0.500 0.500 0.336
Sr 1b 0.500 0.000 0.000
Ti 1c 0.000 0.000 0.500
Ti 4v 0.500 0.247 0.832
Ti 1g 0.000 0.500 0.500
Ge 2q 0.000 0.000 0.833
Ge 2p 0.500 0.249 0.500
Ru 2r 0.000 0.500 0.166
O 8A 0.746 0.373 0.833
O 2q 0.000 0.000 0.669
O 8A 0.755 0.878 0.167
O 1e 0.000 0.500 0.000
O 4z 0.745 0.373 0.500
O 2r 0.000 0.500 0.335
O 4v 0.500 0.247 0.662
O 2o 0.500 0.754 0.000
O 4z 0.253 0.126 0.500
O 1a 0.000 0.000 0.000
Sr has 12 O at 2.67–2.78 Å; Ti has 6 O at 1.91–1.96 Å; Ge has 6 O at 1.88–1.93 Å; Ru has 6 O at 1.92–1.96 Å.
Volume 11.45 Å³/atom. Energy +1.2 meV/atom.
By those neighbours, the Sr polyhedra share corners and faces with one another and form a three-dimensional network; the Ti polyhedra share corners with one another and form isolated groups; the Ge polyhedra share corners with one another and form isolated groups; the Ru polyhedra share corners with one another and form isolated groups. All the bonds between cations and anions together form a three-dimensional network.

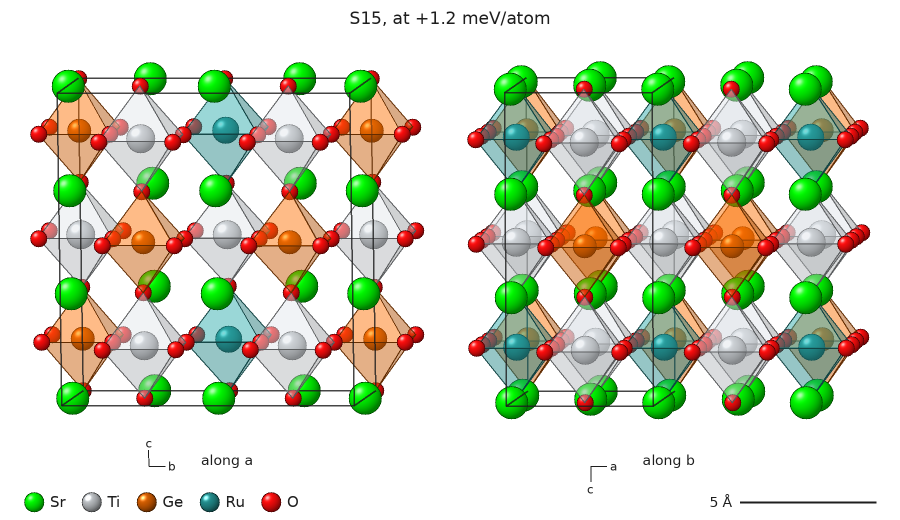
S15, at +1.2 meV/atom, seen along a (left) and along b (right), with its conventional cell outlined. Polyhedra are drawn round Ti, Ge and Ru, and the bonds of Sr are left out.

S16, with 60 atoms in the cell that was calculated:
P4; a 5.444, b 5.444, c 23.167, α 90.0, β 90.0, γ 90.0
Sr 2c 0.500 0.000 0.919
Sr 2c 0.500 0.000 0.583
Sr 2c 0.000 0.500 0.754
Sr 2c 0.000 0.500 0.413
Sr 2c 0.000 0.500 0.083
Sr 2c 0.500 0.000 0.248
Ti 1b 0.500 0.500 0.667
Ti 1b 0.500 0.500 0.836
Ti 1a 0.000 0.000 0.001
Ti 1a 0.000 0.000 0.330
Ti 1b 0.500 0.500 0.498
Ti 1b 0.500 0.500 0.166
Ge 1a 0.000 0.000 0.836
Ge 1b 0.500 0.500 0.001
Ge 1a 0.000 0.000 0.166
Ge 1b 0.500 0.500 0.331
Ru 1a 0.000 0.000 0.668
Ru 1a 0.000 0.000 0.499
O 1b 0.500 0.500 0.920
O 4d 0.751 0.758 0.836
O 1a 0.000 0.000 0.917
O 1b 0.500 0.500 0.583
O 4d 0.719 0.775 0.499
O 4d 0.746 0.253 0.001
O 1a 0.000 0.000 0.584
O 1a 0.000 0.000 0.754
O 4d 0.224 0.281 0.668
O 1b 0.500 0.500 0.753
O 1a 0.000 0.000 0.414
O 4d 0.251 0.257 0.331
O 1b 0.500 0.500 0.412
O 1a 0.000 0.000 0.085
O 1b 0.500 0.500 0.082
O 1b 0.500 0.500 0.250
O 4d 0.753 0.754 0.166
O 1a 0.000 0.000 0.247
Sr has 12 O at 2.60–2.93 Å; Ti has 6 O at 1.91–1.99 Å; Ge has 6 O at 1.88–1.91 Å; Ru has 6 O at 1.94–2.00 Å.
Volume 11.44 Å³/atom. Energy +1.3 meV/atom.

S17, with 30 atoms in the cell that was calculated:
Fmmm; a 7.691, b 7.726, c 23.152, α 90.0, β 90.0, γ 90.0
Sr 16j 0.250 0.250 0.915
Sr 8f 0.250 0.750 0.750
Ti 4b 0.500 0.000 0.000
Ti 8i 0.000 0.000 0.832
Ge 8i 0.000 0.000 0.667
Ru 4a 0.000 0.000 0.000
O 8i 0.500 0.000 0.914
O 8h 0.500 0.755 0.000
O 8g 0.751 0.000 0.000
O 16m 0.000 0.754 0.668
O 16n 0.246 0.000 0.667
O 8i 0.000 0.000 0.749
O 8i 0.000 0.000 0.915
Sr has 12 O at 2.71–2.76 Å; Ti has 6 O at 1.89–1.98 Å; Ge has 6 O at 1.89–1.90 Å; Ru has 6 O at 1.92–1.98 Å.
Volume 11.46 Å³/atom. Energy +1.4 meV/atom.

S18, with 30 atoms in the cell that was calculated:
C2/m; a 17.213, b 7.727, c 5.446, α 90.0, β 108.2, γ 90.0
Sr 8j 0.667 0.251 0.667
Sr 4g 0.000 0.753 0.000
Ti 4i 0.669 0.000 0.165
Ti 2c 0.000 0.000 0.500
Ge 4i 0.834 0.000 0.832
Ru 2d 0.000 0.500 0.500
O 8j 0.832 0.754 0.830
O 4i 0.752 0.000 0.506
O 4i 0.584 0.000 0.338
O 4i 0.752 0.000 0.998
O 4i 0.915 0.000 0.158
O 4h 0.000 0.245 0.500
O 4i 0.915 0.500 0.157
O 4i 0.915 0.000 0.669
Sr has 12 O at 2.70–2.76 Å; Ti has 6 O at 1.89–1.98 Å; Ge has 6 O at 1.88–1.90 Å; Ru has 6 O at 1.92–1.98 Å.
Volume 11.47 Å³/atom. Energy +1.4 meV/atom.

S19, with 60 atoms in the cell that was calculated:
Cm; a 17.228, b 7.727, c 10.897, α 90.0, β 108.4, γ 90.0
Sr 4b 0.334 0.250 0.417
Sr 4b 0.167 0.748 0.583
Sr 4b 0.001 0.250 0.748
Sr 4b 0.333 0.251 0.917
Sr 4b 0.168 0.750 0.084
Sr 4b 0.001 0.251 0.252
Ti 2a 0.167 0.000 0.332
Ti 2a 0.332 0.500 0.169
Ti 2a 0.333 0.500 0.665
Ti 2a 0.001 0.500 0.499
Ti 2a 0.003 0.500 0.004
Ti 2a 0.168 0.000 0.832
Ge 2a 0.168 0.500 0.335
Ge 2a 0.334 0.000 0.167
Ge 2a 0.001 0.000 0.500
Ge 2a 0.167 0.500 0.834
Ru 2a 0.334 0.000 0.667
Ru 2a 0.500 0.500 0.000
O 2a 0.419 0.500 0.579
O 2a 0.249 0.000 0.753
O 2a 0.084 0.000 0.420
O 2a 0.250 0.500 0.252
O 4b 0.333 0.255 0.665
O 2a 0.085 0.500 0.669
O 4b 0.168 0.255 0.334
O 2a 0.417 0.000 0.330
O 4b 0.002 0.755 0.499
O 2a 0.249 0.500 0.496
O 2a 0.251 0.000 0.501
O 2a 0.085 0.500 0.916
O 2a 0.416 0.500 0.083
O 2a 0.248 0.500 0.753
O 2a 0.419 0.000 0.581
O 4b 0.000 0.255 0.001
O 2a 0.251 0.000 0.004
O 2a 0.082 0.000 0.665
O 4b 0.166 0.254 0.835
O 2a 0.417 0.000 0.832
O 2a 0.416 0.500 0.830
O 2a 0.253 0.000 0.250
O 2a 0.086 0.500 0.415
O 2a 0.415 0.000 0.085
O 2a 0.083 0.000 0.918
O 2a 0.419 0.500 0.334
O 2a 0.249 0.500 0.999
O 4b 0.334 0.753 0.167
O 2a 0.085 0.000 0.171
O 2a 0.087 0.500 0.171
Sr has 12 O at 2.68–2.76 Å; Ti has 6 O at 1.86–1.99 Å; Ge has 6 O at 1.87–1.91 Å; Ru has 6 O at 1.91–1.98 Å.
Volume 11.47 Å³/atom. Energy +1.8 meV/atom.

S20, with 60 atoms in the cell that was calculated:
P4; a 5.432, b 5.432, c 23.258, α 90.0, β 90.0, γ 90.0
Sr 2c 0.000 0.500 0.419
Sr 2c 0.000 0.500 0.254
Sr 2c 0.500 0.000 0.087
Sr 2c 0.000 0.500 0.912
Sr 2c 0.000 0.500 0.748
Sr 2c 0.500 0.000 0.583
Ti 1b 0.500 0.500 0.337
Ti 1a 0.000 0.000 0.170
Ti 1b 0.500 0.500 0.169
Ti 1b 0.500 0.500 0.831
Ti 1a 0.000 0.000 0.501
Ti 1b 0.500 0.500 0.665
Ge 1a 0.000 0.000 0.336
Ge 1a 0.000 0.000 0.666
Ge 1a 0.000 0.000 0.830
Ge 1b 0.500 0.500 0.501
Ru 1a 0.000 0.000 0.000
Ru 1b 0.500 0.500 0.000
O 1b 0.500 0.500 0.420
O 4d 0.756 0.751 0.336
O 1b 0.500 0.500 0.253
O 4d 0.269 0.230 0.170
O 1a 0.000 0.000 0.086
O 4d 0.254 0.253 0.501
O 4d 0.297 0.797 0.000
O 1a 0.000 0.000 0.417
O 1a 0.000 0.000 0.255
O 1b 0.500 0.500 0.086
O 1b 0.500 0.500 0.914
O 4d 0.751 0.758 0.830
O 1b 0.500 0.500 0.748
O 4d 0.245 0.247 0.666
O 1a 0.000 0.000 0.585
O 1a 0.000 0.000 0.912
O 1a 0.000 0.000 0.748
O 1b 0.500 0.500 0.582
Sr has 12 O at 2.56–3.06 Å; Ti has 6 O at 1.92–1.96 Å; Ge has 6 O at 1.88–1.91 Å; Ru has 6 O at 1.95–2.03 Å.
Volume 11.44 Å³/atom. Energy +2.1 meV/atom.
